# Inelastic neutron scattering: ThMn3Re2, polymorph F3

ThMn3Re2 is treated as an alloy, with no charges.

The potential here is PET-OMat (pet-omat-s v1.0.0), an open one that learned PBE and covers these elements. It has no spin–orbit coupling, and no bar covers that. Th is given a mass of 232.04, and the heat and damage of radioactive decay are left out.

A neutron that creates a phonon loses that phonon's energy, so the scattering at each momentum transfer Q maps the spectrum. For one mode of angular frequency ω and eigenvector e, the strength is |Σ b·exp(−Q·U·Q/2)·(Q·e)/√m|²·(n + 1)·ħ/(2ω). Σ runs over the primitive cell's N atoms, b is the natural element's coherent scattering length in pymatgen's table, U the atom's mean square displacement, m its mass and n the mode's occupation. The dynamical matrix is taken at Q with the atoms' positions in its phases, so e already holds the phase factor through which the atoms interfere. S(Q, E) is the sum of the strengths in an energy bin, averaged over the directions of Q, and divided by N and by the bin's width. Modes under 0.1 THz are left out.

Polymorph F3 is an ensemble of orderings. This covers ordering F3-1 (P1, 36 atoms) and ordering F3-3 (Cm, 36 atoms), which stand for 89% and 11% of its weight at 300 K, each for itself and for any uncalculated orderings that are assigned to it.

## Ordering F3-1

The phonons are PET-OMat's, from a supercell of 360 atoms. In each of 40 shells of Q, 0.25 1/Å thick, 100 vectors were drawn at random. The table gives S(Q, E) in thousandths of fm² per meV and atom, averaged over ranges of Q in 1/Å. Empty rows are skipped. Below the optical modes the scattering comes from few of the vectors, and is the least sure. Warming fills the low modes, but its thermal factor also weakens every one-phonon line, so the warm spectrum can lie under the cold one at high energies.

| Energy (meV) | 20 K, Q 0 to 2 | 20 K, Q 2 to 4 | 20 K, Q 4 to 6 | 20 K, Q 6 to 8 | 20 K, Q 8 to 10 | 300 K, Q 2 to 10 |
| --- | --- | --- | --- | --- | --- | --- |
| 0.0 to 1.2 | 2.2 | 0.1 | 15.4 | 10.1 | 4.2 | 78.1 |
| 1.2 to 2.4 | 0.9 | 6.9 | 24.1 | 30.4 | 72.6 | 243.7 |
| 2.4 to 3.6 | 2.5 | 24.1 | 63.8 | 111.8 | 182.8 | 436.1 |
| 3.6 to 4.8 | 3.0 | 23.8 | 61.2 | 103.9 | 185.4 | 350.2 |
| 4.8 to 6.0 | 3.0 | 23.6 | 66.4 | 124.4 | 195.0 | 322.8 |
| 6.0 to 7.1 | 3.6 | 26.4 | 74.6 | 137.1 | 220.9 | 322.4 |
| 7.1 to 8.3 | 3.5 | 26.2 | 73.3 | 138.7 | 222.3 | 292.7 |
| 8.3 to 9.5 | 3.8 | 25.8 | 77.7 | 140.5 | 224.9 | 277.7 |
| 9.5 to 10.7 | 4.5 | 30.5 | 86.3 | 165.7 | 261.3 | 296.9 |
| 10.7 to 11.9 | 3.9 | 27.0 | 72.2 | 135.9 | 219.5 | 240.2 |
| 11.9 to 13.1 | 4.3 | 31.2 | 83.7 | 155.6 | 255.3 | 268.8 |
| 13.1 to 14.3 | 4.7 | 28.5 | 75.6 | 144.6 | 234.2 | 234.9 |
| 14.3 to 15.5 | 6.0 | 29.8 | 77.2 | 151.3 | 238.3 | 226.5 |
| 15.5 to 16.7 | 5.7 | 26.5 | 67.3 | 133.5 | 215.9 | 192.7 |
| 16.7 to 17.9 | 2.6 | 12.3 | 31.8 | 61.6 | 98.4 | 85.1 |
| 17.9 to 19.0 | 1.6 | 10.1 | 26.0 | 49.9 | 83.0 | 66.3 |
| 19.0 to 20.2 | 1.8 | 12.5 | 30.4 | 59.1 | 97.1 | 76.2 |
| 20.2 to 21.4 | 0.4 | 5.0 | 11.5 | 22.9 | 36.9 | 28.7 |
| 21.4 to 22.6 | 0.4 | 8.0 | 18.1 | 34.7 | 55.3 | 41.1 |
| 22.6 to 23.8 | 0.4 | 8.8 | 21.1 | 38.2 | 60.1 | 44.3 |
| 23.8 to 25.0 | 0.2 | 5.3 | 11.8 | 22.7 | 35.0 | 25.5 |
| 25.0 to 26.2 | 0.1 | 2.9 | 7.2 | 13.5 | 22.1 | 15.1 |
| 26.2 to 27.4 | 0.2 | 4.6 | 11.2 | 20.8 | 31.3 | 21.9 |
| 27.4 to 28.6 | 0.2 | 3.2 | 7.9 | 14.4 | 24.2 | 15.6 |
| 28.6 to 29.8 | 0.2 | 2.9 | 7.3 | 13.3 | 20.7 | 13.7 |
| 29.8 to 30.9 | 0.5 | 5.3 | 14.4 | 25.7 | 39.0 | 25.6 |
| 30.9 to 32.1 | 0.4 | 4.5 | 11.5 | 21.1 | 34.6 | 21.2 |
| 32.1 to 33.3 | 0.4 | 3.5 | 9.0 | 17.4 | 26.6 | 16.4 |
| 33.3 to 34.5 | 0.4 | 3.0 | 8.3 | 16.5 | 23.3 | 14.5 |
| 34.5 to 35.7 | 0.7 | 3.7 | 11.6 | 22.2 | 32.1 | 19.7 |
| 35.7 to 36.9 | 0.5 | 3.0 | 9.6 | 17.6 | 25.8 | 15.7 |
| 36.9 to 38.1 | 0.2 | 1.1 | 3.4 | 6.3 | 9.4 | 5.6 |
| 38.1 to 39.3 | 0.1 | 0.7 | 2.0 | 3.7 | 5.3 | 3.2 |
| 39.3 to 40.5 | 0.1 | 0.4 | 1.1 | 2.2 | 3.8 | 2.0 |
| 40.5 to 41.7 | 0.1 | 0.2 | 0.8 | 1.2 | 2.0 | 1.1 |
| 41.7 to 42.8 | 0.2 | 0.6 | 2.1 | 4.0 | 5.6 | 3.2 |
| 42.8 to 44.0 | 0.3 | 0.8 | 2.9 | 5.7 | 6.9 | 4.3 |
| 44.0 to 45.2 | 0.4 | 0.6 | 2.7 | 5.1 | 7.2 | 4.0 |
| 45.2 to 46.4 | 0.2 | 0.5 | 2.0 | 3.3 | 4.6 | 2.7 |

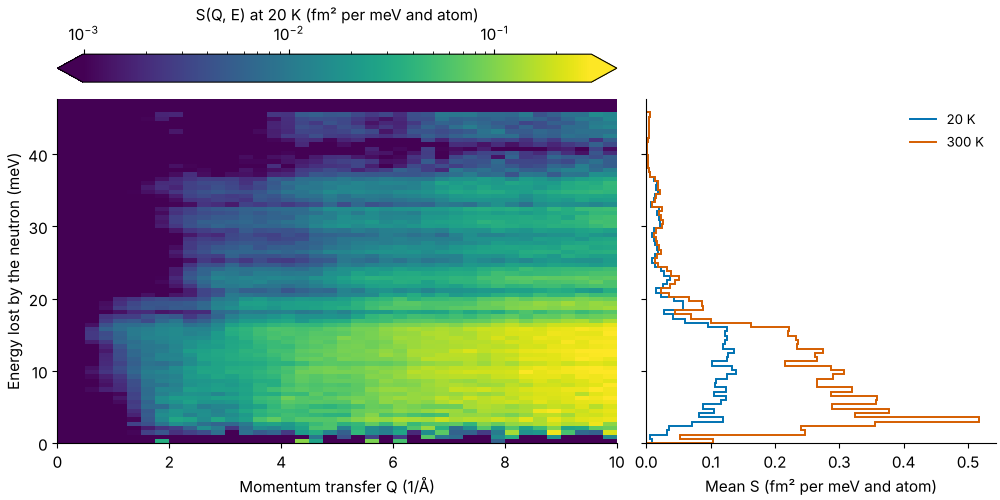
The coherent one-phonon scattering by a powder of ordering F3-1 at 20 K (left, on a logarithmic scale), and its mean over Q from 2 to 10 1/Å at two temperatures (right). The speckle comes from sampling 100 vectors in each shell of Q.

These are the peaks of the mean spectrum at 20 K. A peak is a bin, 0.60 meV wide, that stands over three combined standard errors above the dip between it and any higher one. The search starts after the first bin that lies wholly above 0.1 THz, and at most the ten highest are listed.

| Energy (meV) | THz | S (fm² per meV and atom) | Standard error of S over ten batches of directions |
| --- | --- | --- | --- |
| 3.3 | 0.79 | 0.1199 | ±0.0043 |
| 4.5 | 1.08 | 0.1053 | ±0.0021 |
| 6.2 | 1.51 | 0.1245 | ±0.0028 |
| 7.4 | 1.80 | 0.1239 | ±0.0021 |
| 9.8 | 2.37 | 0.1389 | ±0.0019 |
| 12.8 | 3.09 | 0.1357 | ±0.0014 |
| 15.8 | 3.81 | 0.1262 | ±0.0013 |
| 18.7 | 4.53 | 0.0571 | ±0.0007 |
| 22.9 | 5.54 | 0.0366 | ±0.0006 |
| 30.6 | 7.41 | 0.0215 | ±0.0004 |

## Ordering F3-3

The phonons are PET-OMat's, from a supercell of 360 atoms. In each of 40 shells of Q, 0.25 1/Å thick, 100 vectors were drawn at random. The table gives S(Q, E) in thousandths of fm² per meV and atom, averaged over ranges of Q in 1/Å. Empty rows are skipped. Below the optical modes the scattering comes from few of the vectors, and is the least sure. Warming fills the low modes, but its thermal factor also weakens every one-phonon line, so the warm spectrum can lie under the cold one at high energies.

| Energy (meV) | 20 K, Q 0 to 2 | 20 K, Q 2 to 4 | 20 K, Q 4 to 6 | 20 K, Q 6 to 8 | 20 K, Q 8 to 10 | 300 K, Q 2 to 10 |
| --- | --- | --- | --- | --- | --- | --- |
| 0.0 to 1.2 | 0.2 | 0.4 | 16.6 | 14.0 | 3.5 | 85.0 |
| 1.2 to 2.3 | 0.9 | 4.9 | 15.3 | 25.6 | 61.0 | 194.6 |
| 2.3 to 3.5 | 1.4 | 12.2 | 35.6 | 61.1 | 94.8 | 256.6 |
| 3.5 to 4.7 | 3.7 | 29.4 | 76.7 | 141.8 | 235.0 | 462.9 |
| 4.7 to 5.9 | 4.1 | 32.2 | 84.4 | 157.0 | 235.8 | 414.6 |
| 5.9 to 7.0 | 2.5 | 19.2 | 56.3 | 95.0 | 164.7 | 242.0 |
| 7.0 to 8.2 | 3.5 | 25.8 | 76.1 | 143.3 | 218.2 | 305.8 |
| 8.2 to 9.4 | 3.9 | 27.4 | 74.3 | 150.4 | 236.0 | 289.8 |
| 9.4 to 10.5 | 4.2 | 30.8 | 88.1 | 162.3 | 256.4 | 294.4 |
| 10.5 to 11.7 | 3.0 | 24.0 | 64.3 | 119.2 | 192.1 | 216.9 |
| 11.7 to 12.9 | 4.6 | 30.9 | 86.6 | 157.6 | 260.6 | 275.0 |
| 12.9 to 14.1 | 6.0 | 34.6 | 91.9 | 177.3 | 290.5 | 290.7 |
| 14.1 to 15.2 | 5.8 | 29.3 | 77.7 | 151.4 | 246.3 | 234.4 |
| 15.2 to 16.4 | 5.1 | 23.7 | 59.3 | 117.6 | 186.9 | 172.9 |
| 16.4 to 17.6 | 3.0 | 14.0 | 36.6 | 71.5 | 115.7 | 101.7 |
| 17.6 to 18.8 | 2.4 | 13.8 | 35.2 | 66.1 | 108.9 | 90.1 |
| 18.8 to 19.9 | 1.8 | 13.3 | 33.3 | 65.9 | 102.9 | 82.5 |
| 19.9 to 21.1 | 1.2 | 11.2 | 27.8 | 54.8 | 85.2 | 65.9 |
| 21.1 to 22.3 | 0.3 | 5.8 | 13.1 | 23.7 | 38.3 | 29.3 |
| 22.3 to 23.4 | 0.3 | 5.7 | 13.2 | 25.1 | 39.3 | 28.1 |
| 23.4 to 24.6 | 0.2 | 4.9 | 11.6 | 19.9 | 32.9 | 23.5 |
| 24.6 to 25.8 | 0.2 | 4.7 | 11.1 | 21.2 | 33.5 | 23.2 |
| 25.8 to 27.0 | 0.2 | 4.4 | 9.9 | 18.4 | 28.2 | 19.6 |
| 27.0 to 28.1 | 0.2 | 3.5 | 8.4 | 14.8 | 23.8 | 15.5 |
| 28.1 to 29.3 | 0.2 | 3.0 | 7.8 | 14.9 | 23.2 | 15.0 |
| 29.3 to 30.5 | 0.5 | 5.7 | 15.3 | 28.3 | 43.5 | 28.1 |
| 30.5 to 31.6 | 0.4 | 4.7 | 12.3 | 22.3 | 36.9 | 22.6 |
| 31.6 to 32.8 | 0.4 | 3.8 | 9.5 | 18.1 | 28.4 | 17.3 |
| 32.8 to 34.0 | 0.3 | 2.1 | 6.0 | 11.4 | 16.7 | 10.4 |
| 34.0 to 35.2 | 0.5 | 4.2 | 11.8 | 22.5 | 32.8 | 20.2 |
| 35.2 to 36.3 | 0.5 | 3.3 | 10.0 | 19.4 | 27.7 | 17.0 |
| 36.3 to 37.5 | 0.2 | 1.3 | 3.7 | 7.2 | 10.6 | 6.4 |
| 37.5 to 38.7 | 0.1 | 0.8 | 2.2 | 3.4 | 5.4 | 3.2 |
| 38.7 to 39.8 | 0.1 | 0.4 | 1.1 | 2.3 | 3.4 | 1.9 |
| 39.8 to 41.0 | 0.1 | 0.2 | 0.6 | 1.0 | 2.1 | 1.1 |
| 41.0 to 42.2 | 0.2 | 0.6 | 2.3 | 3.8 | 5.6 | 3.3 |
| 42.2 to 43.4 | 0.3 | 0.8 | 3.2 | 6.1 | 7.6 | 4.6 |
| 43.4 to 44.5 | 0.4 | 0.8 | 3.3 | 6.3 | 8.8 | 5.0 |
| 44.5 to 45.7 | 0.2 | 0.3 | 1.3 | 2.3 | 2.9 | 1.8 |

These are the peaks of the mean spectrum at 20 K. A peak is a bin, 0.59 meV wide, that stands over three combined standard errors above the dip between it and any higher one. The search starts after the first bin that lies wholly above 0.1 THz, and at most the ten highest are listed.

| Energy (meV) | THz | S (fm² per meV and atom) | Standard error of S over ten batches of directions |
| --- | --- | --- | --- |
| 5.0 | 1.20 | 0.1557 | ±0.0048 |
| 10.3 | 2.48 | 0.1400 | ±0.0016 |
| 12.0 | 2.90 | 0.1397 | ±0.0018 |
| 13.2 | 3.19 | 0.1501 | ±0.0021 |
| 17.9 | 4.32 | 0.0651 | ±0.0009 |
| 19.6 | 4.75 | 0.0559 | ±0.0008 |
| 23.7 | 5.74 | 0.0263 | ±0.0005 |
| 25.5 | 6.16 | 0.0200 | ±0.0005 |
| 30.2 | 7.30 | 0.0299 | ±0.0007 |
| 34.9 | 8.43 | 0.0181 | ±0.0003 |

## Limits

The bars cover the sampling alone. Incoherent scattering, absorption, scattering by several phonons and the modes' widths are left out, as is which Q and E an instrument can reach. For these phonons DFT's structure of ordering F3-1 was relaxed afresh in PET-OMat, which changed it by −2.0% in volume and up to 0.43 Å in an atom's place. The phonons are those of the result, which can differ from the search's structure too. As relaxed in the potential, ordering F3-3 has only the symmetry P1 within the tolerance used, so tensors' entries that DFT's Cm forbids, and small differences between its equal sites, shouldn't be trusted. This potential isn't exactly invariant under rotation, so that need not be a real distortion. The potential has no spins, and magnetic scattering is left out.
